# Field gradients at the nuclei: CsPoF3, polymorph S39

The nominal charges in CsPoF3 are Cs +1, Po +2 and F -1.

A nucleus with a spin above 1/2 isn't spherical, so its energy depends on its direction in the gradient of the electric field at its site. That gradient is a traceless tensor, zero at a cubic site, and comes mostly from the atom's own p and d electrons close to the nucleus. It is therefore a sensitive mark of how a site is bonded. Its principal values are ordered so that |Vxx| ≤ |Vyy| ≤ |Vzz|, and it is described by Vzz and the asymmetry η = |Vxx − Vyy|/|Vzz|. The sign of Vzz means little where η is near 1.

VASP finds the tensor from the all-electron density that the PAW method rebuilds inside each atom. The structures are held as they were relaxed in r²SCAN+rVV10, and the dispersion term, which hardly touches the density, is left out here. Each run is made in r²SCAN and again in LAK, a meta-GGA of another design, and the difference is the error bar. Each functional has its own zero of total energy, so the two energies can't be compared. The bar shows how far a value hangs on the functional, and leaves out the error of the structure, vibrations and spin–orbit coupling. Like atoms' values are averaged. A gradient under 0.005×10²¹ V/m² is within the numerical noise, and gets no η or coupling.

The coupling C_Q = eQVzz/h sets the levels of H = h C_Q [3Iz² − I(I + 1) + η(Ix² − Iy²)]/(4I(2I − 1)), whose transitions in no magnetic field are the lines of quadrupole resonance. Nuclear constants, which are inputs: ¹³³Cs, spin 7/2, Q = -3.43 mb. The usual NMR nuclei of F have no quadrupole moment, so their gradients split no NMR line.

Polymorph S39 has the space group P1 and 40 atoms in its cell. Taken as metals: Po.

For reference, Cs2PoF6 and Po are relaxed in the same way and put through the same calculation. They made up the lowest mixture of competing phases at 0 K in the learned potential of the structure search. DFT may favour another mixture, so a sample that split could hold other phases, with other spectra.

## CsPoF3, polymorph S39

Within 0.02 Å its space group is P1, and its cell of 40 atoms has these vectors in Å, which fix x, y and z: a₁ = (7.8209, 0.1221, -0.0115); a₂ = (-2.5292, 8.3110, -0.0001); a₃ = (-3.3713, -3.3366, 14.6950). Each atom's number in VASP's tables for this cell (a supercell has its own), its site and its fractional coordinates are:

```
  1 F1    0.51327 0.56607 0.68373
  2 F2    0.54356 0.92643 0.30543
  3 F3    0.72961 0.38128 0.85365
  4 F4    0.40319 0.16531 0.31579
  5 F5    0.16792 0.37170 0.33580
  6 F6    0.89659 0.11408 0.65730
  7 F7    0.64260 0.66298 0.86874
  8 F8    0.79626 0.84852 0.76135
  9 F9    0.41187 0.82622 0.12446
 10 F10   0.33499 0.10280 0.13808
 11 F11   0.03546 0.18256 0.86744
 12 F12   0.02380 0.30590 0.12153
 13 F13   0.65943 0.32162 0.67558
 14 F14   0.55510 0.47725 0.30651
 15 F15   0.51779 0.01713 0.68527
 16 F16   0.27203 0.58434 0.23150
 17 F17   0.16253 0.84875 0.33210
 18 F18   0.90070 0.63606 0.65693
 19 F19   0.65450 0.07205 0.86638
 20 F20   0.00295 0.42508 0.77981
 21 F21   0.02995 0.74579 0.11962
 22 F22   0.41680 0.41909 0.12109
 23 F23   0.03737 0.74556 0.87329
 24 F24   0.06049 0.04797 0.21073
 25 Cs1   0.53291 0.00510 0.49525
 26 Cs2   0.13933 0.52468 0.99623
 27 Cs3   0.75302 0.22934 0.23440
 28 Cs4   0.31043 0.26150 0.75865
 29 Cs5   0.53097 0.47546 0.49544
 30 Cs6   0.92451 0.97382 0.99445
 31 Cs7   0.73429 0.73202 0.21957
 32 Cs8   0.33044 0.77059 0.77036
 33 Po1   0.28319 0.34641 0.22039
 34 Po2   0.78512 0.18158 0.77094
 35 Po3   0.07086 0.11079 0.43686
 36 Po4   0.99552 0.37546 0.55407
 37 Po5   0.27658 0.91541 0.21963
 38 Po6   0.78300 0.60979 0.77094
 39 Po7   0.08184 0.61906 0.43806
 40 Po8   0.98195 0.87005 0.55341
```

| Site | Atoms in the cell | Neighbours (within 1.2 times either atom's nearest, as they are or scaled by covalent radii, with no atom but hydrogen between; a cation among anions lists only those) |
| --- | --- | --- |
| F1 | 1 | 1 Po at 2.13 Å; 1 F at 2.68 Å; 3 Cs at 2.93–3.20 Å |
| F2 | 1 | 1 Po at 2.18 Å; 1 F at 2.60 Å; 3 Cs at 2.91–3.17 Å |
| F3 | 1 | 2 Po at 2.20–2.50 Å; 3 F at 2.60–2.63 Å; 2 Cs at 3.09–3.25 Å |
| F4 | 1 | 2 Po at 2.27–2.53 Å; 4 F at 2.60–2.68 Å; 3 Cs at 3.20–3.36 Å; 1 Po at 3.50 Å |
| F5 | 1 | 1 Po at 2.18 Å; 2 Po at 2.80–2.96 Å; 2 Cs at 3.08–3.13 Å |
| F6 | 1 | 1 Po at 2.20 Å; 2 Po at 2.79–2.99 Å; 2 Cs at 3.07–3.15 Å |
| F7 | 1 | 1 Po at 2.13 Å; 2 Cs at 3.03–3.04 Å; 1 Cs at 3.62 Å |
| F8 | 1 | 1 Po at 2.08 Å; 2 Cs at 3.44–3.56 Å |
| F9 | 1 | 1 Po at 2.17 Å; 1 F at 2.62 Å; 2 Cs at 2.98–3.00 Å |
| F10 | 1 | 2 Po at 2.21–2.49 Å; 3 F at 2.60–2.62 Å; 2 Cs at 3.08–3.26 Å |
| F11 | 1 | 1 Po at 2.18 Å; 1 F at 2.70 Å; 3 Cs at 2.97–3.11 Å |
| F12 | 1 | 1 Po at 2.15 Å; 3 Cs at 3.01–3.04 Å |
| F13 | 1 | 2 Po at 2.27–2.52 Å; 4 F at 2.61–2.68 Å; 3 Cs at 3.21–3.37 Å |
| F14 | 1 | 1 Po at 2.13 Å; 1 F at 2.68 Å; 3 Cs at 2.94–3.19 Å |
| F15 | 1 | 1 Po at 2.18 Å; 1 F at 2.61 Å; 3 Cs at 2.90–3.23 Å |
| F16 | 1 | 1 Po at 2.08 Å; 2 Cs at 3.47–3.54 Å |
| F17 | 1 | 1 Po at 2.20 Å; 2 Po at 2.79–2.95 Å; 2 Cs at 3.19–3.21 Å |
| F18 | 1 | 1 Po at 2.17 Å; 2 Po at 2.79–2.94 Å; 2 Cs at 3.18–3.22 Å |
| F19 | 1 | 1 Po at 2.16 Å; 1 F at 2.63 Å; 2 Cs at 2.95–3.00 Å |
| F20 | 1 | 1 Po at 2.28 Å; 3 F at 2.60–2.70 Å; 1 Po at 2.65 Å; 3 Cs at 3.16–3.41 Å; 1 Po at 3.44 Å |
| F21 | 1 | 1 Po at 2.17 Å; 1 F at 2.72 Å; 3 Cs at 2.94–3.10 Å |
| F22 | 1 | 1 Po at 2.11 Å; 2 Cs at 3.00–3.05 Å |
| F23 | 1 | 1 Po at 2.15 Å; 3 Cs at 2.98–3.05 Å |
| F24 | 1 | 1 Po at 2.28 Å; 3 F at 2.60–2.72 Å; 1 Po at 2.66 Å; 3 Cs at 3.18–3.27 Å; 1 Po at 3.44 Å |
| Cs1 | 1 | 6 F at 2.94–3.37 Å |
| Cs2 | 1 | 9 F at 2.94–3.47 Å |
| Cs3 | 1 | 7 F at 3.03–3.27 Å |
| Cs4 | 1 | 7 F at 3.01–3.23 Å; 1 F at 3.62 Å |
| Cs5 | 1 | 6 F at 2.95–3.33 Å |
| Cs6 | 1 | 9 F at 2.95–3.44 Å |
| Cs7 | 1 | 8 F at 2.91–3.54 Å |
| Cs8 | 1 | 8 F at 2.90–3.56 Å |
| Po1 | 1 | 8 F at 2.08–2.66 Å |
| Po2 | 1 | 7 F at 2.16–2.28 Å |
| Po3 | 1 | 2 F at 2.95–2.96 Å; 2 F at 3.44–3.50 Å |
| Po4 | 1 | 2 F at 2.94–2.99 Å; 1 F at 3.44 Å |
| Po5 | 1 | 7 F at 2.17–2.28 Å |
| Po6 | 1 | 8 F at 2.08–2.65 Å |
| Po7 | 1 | 2 F at 2.79–2.80 Å |
| Po8 | 1 | 2 F at 2.79–2.79 Å |

The main run is in r²SCAN, on a 3×3×2 mesh of k-points. Its settings, its last cycles and its gradients are:

```
ENCUT = 600
LASPH = True
EDIFF = 8e-06
ISMEAR = 0
SIGMA = 0.03
METAGGA = R2SCAN
LEFG = True

       N       E                     dE             d eps       ncg     rms          rms(c)
DAV:   7    -0.858573923202E+03   -0.34093E-04   -0.28554E-04  7608   0.963E-02    0.524E-02
DAV:   8    -0.858573932012E+03   -0.88103E-05   -0.12268E-05  3400   0.375E-02    0.106E-02
DAV:   9    -0.858573928972E+03    0.30405E-05   -0.11125E-05  3424   0.246E-02
   1 F= -.85857393E+03 E0= -.85857393E+03  d E =-.580478E-28

Electric field gradients (V/A^2)
---------------------------------------------------------------------
 ion       V_xx      V_yy      V_zz      V_xy      V_xz      V_yz
---------------------------------------------------------------------
   1      46.179   -50.355     4.176    15.137    63.058    -4.704
   2      41.514   -35.962    -5.553     4.545    56.874   -16.399
   3     -16.666    26.007    -9.341   -43.849   -26.388    30.740
   4     -51.219    39.192    12.027   -11.320     6.621    35.186
   5       8.261   -44.316    36.055     9.077   -57.227    -8.112
   6       6.605   -35.717    29.112    -6.983   -57.170     3.110
   7      38.368   -54.072    15.703     2.765   -71.259    10.522
   8     -58.943   128.619   -69.677   -49.576     1.569   -11.999
   9      33.569   -38.143     4.573   -10.354   -63.622    19.018
  10     -43.767    54.459   -10.692    -3.110    -5.051   -38.802
  11      30.441   -46.739    16.298   -13.942    53.456    -1.800
  12      34.455   -54.924    20.470     4.695    56.599     2.434
  13     -34.526    23.264    11.261   -36.677    24.536   -24.517
  14      33.429   -36.640     3.211    37.716    50.509    37.578
  15      21.991   -16.388    -5.604    33.931    38.311    44.920
  16     -47.045   116.213   -69.168   -68.398    -4.726    10.863
  17     -13.668   -15.314    28.981    22.520   -47.840   -35.063
  18      -0.608   -35.542    36.150    22.025   -54.312   -27.008
  19      -1.970    -3.912     5.881    37.720   -40.555   -51.811
  20      -0.302    54.069   -53.766    26.804     1.902     6.016
  21      -9.475   -10.404    19.879    37.772    45.358    31.718
  22       7.832   -27.415    19.584    42.206   -52.835   -49.720
  23       7.632   -32.478    24.846    36.816    50.166    29.610
  24      41.684    12.141   -53.825   -37.254     4.919    -2.852
  25      26.194   102.703  -128.896   -24.147     8.657     2.854
  26      83.897   -17.758   -66.139    40.744   -34.166   -17.301
  27     -84.137    51.674    32.464   -35.540     9.593    10.327
  28     -96.301    59.617    36.684   -35.054    11.546     9.377
  29      18.907    94.244  -113.151   -24.371     6.794     0.877
  30      84.095   -15.923   -68.171    43.049   -37.744    -1.898
  31     -92.037    30.445    61.593   -45.530    17.223    -3.510
  32     -73.345    21.033    52.312   -53.890    15.524     0.081
  33      57.713  -126.673    68.961   -19.526   -13.731    26.750
  34     -40.147    99.490   -59.343   -99.239   -11.536    30.633
  35    -989.314   966.851    22.463  -613.448 -1328.453  -315.894
  36    -988.332   960.536    27.796  -625.100 -1314.904  -315.070
  37     -86.167   150.448   -64.281   -31.928     0.544   -32.338
  38      -7.827   -58.360    66.187    88.857    -8.699   -24.638
  39    -891.944   956.508   -64.565  -650.715 -1339.919  -508.076
  40    -883.788   954.458   -70.670  -647.858 -1356.260  -483.593
```

For an error bar it is repeated in LAK, on a 3×3×2 mesh of k-points. Its settings, its last cycles and its gradients are:

```
ENCUT = 600
LASPH = True
EDIFF = 8e-06
ISMEAR = 0
SIGMA = 0.03
METAGGA = LAK
LEFG = True

       N       E                     dE             d eps       ncg     rms          rms(c)
DAV:  10     0.585297309621E+03   -0.60432E-04   -0.55377E-05  5056   0.518E-02    0.127E-02
DAV:  11     0.585297265685E+03   -0.43936E-04   -0.17835E-05  3768   0.298E-02    0.658E-03
DAV:  12     0.585297265802E+03    0.11719E-06   -0.98970E-06  3472   0.265E-02
   1 F= 0.58529727E+03 E0= 0.58529727E+03  d E =-.346713E-12

Electric field gradients (V/A^2)
---------------------------------------------------------------------
 ion       V_xx      V_yy      V_zz      V_xy      V_xz      V_yz
---------------------------------------------------------------------
   1      42.757   -46.019     3.262    15.320    59.531    -5.306
   2      37.663   -31.513    -6.150     5.297    53.306   -16.259
   3     -14.458    22.502    -8.044   -40.984   -23.814    30.292
   4     -46.934    35.008    11.926    -9.141     5.800    33.674
   5       7.869   -41.163    33.294     9.308   -51.400    -7.978
   6       5.913   -32.221    26.308    -5.940   -50.924     2.156
   7      36.192   -50.754    14.562     3.309   -66.705     9.727
   8     -55.311   120.870   -65.559   -46.365     1.804   -11.468
   9      31.117   -34.944     3.827    -9.031   -59.074    17.266
  10     -40.716    50.000    -9.284    -1.495    -3.126   -37.045
  11      28.365   -43.655    15.290   -13.808    49.092    -0.187
  12      32.492   -51.888    19.397     4.052    52.258     3.152
  13     -30.822    19.596    11.226   -33.571    22.975   -23.803
  14      32.380   -34.860     2.480    34.186    47.221    36.241
  15      21.466   -15.291    -6.175    29.747    35.407    42.964
  16     -43.946   108.968   -65.022   -64.392    -4.187    10.416
  17     -11.879   -14.338    26.217    20.518   -42.818   -30.747
  18       0.570   -34.046    33.476    20.484   -49.095   -23.654
  19      -1.432    -3.651     5.083    34.759   -37.791   -47.771
  20      -0.419    49.353   -48.934    26.174     2.200     5.829
  21      -9.774    -8.956    18.730    35.614    42.546    27.894
  22       7.889   -26.176    18.286    39.628   -49.530   -46.446
  23       6.728   -30.325    23.597    35.068    46.901    26.641
  24      39.496     9.518   -49.014   -34.752     5.066    -2.611
  25      22.294   102.407  -124.701   -25.140     6.893     2.404
  26      86.787   -17.090   -69.697    41.831   -34.811   -17.615
  27     -86.217    53.126    33.091   -36.935     7.689    10.286
  28     -99.439    61.998    37.441   -35.790     9.758     9.542
  29      14.862    93.777  -108.639   -25.595     5.008     0.269
  30      86.880   -15.156   -71.724    44.250   -38.281    -1.806
  31     -93.453    30.237    63.216   -46.397    16.817    -4.385
  32     -74.332    21.016    53.317   -54.492    14.761    -0.213
  33      64.971  -140.008    75.037   -19.214   -13.422    27.276
  34     -41.547   101.062   -59.515   -95.247    -8.878    28.136
  35    -962.135   926.392    35.744  -586.799 -1300.266  -311.085
  36    -961.202   919.730    41.472  -597.945 -1286.739  -310.214
  37     -82.928   146.993   -64.065   -35.188     0.905   -28.990
  38      -6.014   -66.087    72.101    97.132    -8.476   -24.304
  39    -852.647   902.668   -50.021  -622.988 -1297.331  -490.294
  40    -845.044   901.620   -56.576  -620.004 -1313.146  -466.927
```

At Cs1, atom 25 of the table, the tensor's principal values are 19.77, 109.69 and -129.45 V/Å². As 1 V/Å² is 10²⁰ V/m², Vzz = -12.945×10²¹ V/m², and η = |1.977 − (10.969)|/12.945 = 0.69. Its coupling is C_Q = eQVzz/h = 0.02418 × (-3.43) × (-12.945) = 1.074 MHz.

| Site | Atoms | Vzz (10²¹ V/m²) | η |
| --- | --- | --- | --- |
| F1 | 1 | +9.228 ± 0.589 | 0.29 ± 0.02 |
| F2 | 1 | +7.978 ± 0.618 | 0.42 ± 0.05 |
| F3 | 1 | +7.300 ± 0.470 | 0.26 ± 0.04 |
| F4 | 1 | +6.360 ± 0.438 | 0.72 ± 0.04 |
| F5 | 1 | +8.218 ± 0.741 | 0.12 ± 0.03 |
| F6 | 1 | +7.654 ± 0.820 | 0.11 ± <0.01 |
| F7 | 1 | +9.934 ± 0.628 | 0.22 ± 0.01 |
| F8 | 1 | +14.160 ± 0.860 | 0.02 ± <0.01 |
| F9 | 1 | +8.751 ± 0.665 | 0.20 ± 0.01 |
| F10 | 1 | +7.255 ± 0.475 | 0.26 ± 0.04 |
| F11 | 1 | +7.838 ± 0.607 | 0.30 ± 0.04 |
| F12 | 1 | +8.468 ± 0.587 | 0.30 ± 0.02 |
| F13 | 1 | +6.249 ± 0.442 | 0.75 ± 0.04 |
| F14 | 1 | +9.260 ± 0.580 | 0.30 ± 0.02 |
| F15 | 1 | +7.966 ± 0.614 | 0.41 ± 0.06 |
| F16 | 1 | +14.174 ± 0.864 | 0.02 ± <0.01 |
| F17 | 1 | +7.854 ± 0.834 | 0.14 ± 0.01 |
| F18 | 1 | +8.514 ± 0.762 | 0.09 ± 0.04 |
| F19 | 1 | +8.736 ± 0.660 | 0.17 ± <0.01 |
| F20 | 1 | +6.539 ± 0.446 | 0.65 ± 0.04 |
| F21 | 1 | +7.888 ± 0.605 | 0.28 ± 0.05 |
| F22 | 1 | +10.019 ± 0.627 | 0.21 ± 0.01 |
| F23 | 1 | +8.547 ± 0.577 | 0.27 ± 0.02 |
| F24 | 1 | +6.725 ± 0.461 | 0.61 ± 0.03 |
| Cs1 | 1 | -12.945 ± 0.437 | 0.69 ± 0.06 |
| Cs2 | 1 | +10.657 ± 0.331 | 0.41 ± 0.02 |
| Cs3 | 1 | -9.398 ± 0.219 | 0.33 ± 0.01 |
| Cs4 | 1 | -10.506 ± 0.287 | 0.31 ± 0.01 |
| Cs5 | 1 | -11.352 ± 0.467 | 0.79 ± 0.08 |
| Cs6 | 1 | +10.751 ± 0.323 | 0.46 ± 0.02 |
| Cs7 | 1 | -10.848 ± 0.167 | 0.23 ± 0.01 |
| Cs8 | 1 | -9.912 ± 0.111 | 0.15 ± <0.01 |
| Po1 | 1 | -13.190 ± 1.297 | 0.26 ± 0.03 |
| Po2 | 1 | +15.592 ± 0.318 | 0.18 ± <0.01 |
| Po3 | 1 | -205.982 ± 5.529 | 0.12 ± 0.02 |
| Po4 | 1 | -204.993 ± 5.555 | 0.13 ± 0.02 |
| Po5 | 1 | +15.930 ± 0.327 | 0.14 ± 0.01 |
| Po6 | 1 | -12.657 ± 1.217 | 0.35 ± 0.04 |
| Po7 | 1 | -210.319 ± 7.931 | 0.12 ± 0.02 |
| Po8 | 1 | -210.663 ± 7.911 | 0.11 ± 0.02 |

| Site | Nucleus | C_Q (MHz) | Lines with no applied or hyperfine field (MHz) |
| --- | --- | --- | --- |
| Cs1 | ¹³³Cs | +1.07 ± 0.04 | 0.16, 0.14, 0.22 |
| Cs2 | ¹³³Cs | -0.884 ± 0.027 | 0.093, 0.119, 0.186 |
| Cs3 | ¹³³Cs | +0.779 ± 0.018 | 0.074, 0.106, 0.165 |
| Cs4 | ¹³³Cs | +0.871 ± 0.024 | 0.080, 0.119, 0.185 |
| Cs5 | ¹³³Cs | +0.942 ± 0.039 | 0.151, 0.123, 0.188 |
| Cs6 | ¹³³Cs | -0.892 ± 0.027 | 0.100, 0.119, 0.187 |
| Cs7 | ¹³³Cs | +0.900 ± 0.014 | 0.075, 0.125, 0.192 |
| Cs8 | ¹³³Cs | +0.822 ± 0.009 | 0.063, 0.116, 0.176 |

## Cs2PoF6, a competing phase

Within 0.02 Å its space group is P3m1, and its cell of 9 atoms has these vectors in Å, which fix x, y and z: a₁ = (4.9109, -0.0019, -0.0016); a₂ = (0.0039, 6.4940, 0.0123); a₃ = (0.0062, 3.2378, 5.6334). Each atom's number in VASP's tables for this cell (a supercell has its own), its site and its fractional coordinates are:

```
  1 F1    0.23298 0.31703 0.84402
  2 F1    0.23291 0.83519 0.84418
  3 F1    0.23318 0.83514 0.32563
  4 F2    0.76516 0.67159 0.16678
  5 F2    0.76512 0.15792 0.16702
  6 F2    0.76502 0.15784 0.68082
  7 Cs1   0.70504 0.66317 0.67083
  8 Cs2   0.29092 0.32978 0.33741
  9 Po1   0.99690 0.99592 0.00462
```

| Site | Atoms in the cell | Neighbours (within 1.2 times either atom's nearest, as they are or scaled by covalent radii, with no atom but hydrogen between; a cation among anions lists only those) |
| --- | --- | --- |
| F1 | 3 | 1 Po at 2.15 Å; 4 Cs at 3.03–3.26 Å |
| F2 | 3 | 1 Po at 2.15 Å; 4 Cs at 3.02–3.26 Å |
| Cs1 | 1 | 12 F at 3.02–3.27 Å |
| Cs2 | 1 | 12 F at 3.02–3.27 Å |
| Po1 | 1 | 6 F at 2.15 Å |

The main run is in r²SCAN, on a 5×4×4 mesh of k-points. Its settings, its last cycles and its gradients are:

```
ENCUT = 600
LASPH = True
EDIFF = 1.8e-06
ISMEAR = 0
SIGMA = 0.03
METAGGA = R2SCAN
LEFG = True

       N       E                     dE             d eps       ncg     rms          rms(c)
DAV:   6    -0.155866466666E+03   -0.20646E-04   -0.57271E-05  6304   0.556E-02    0.249E-02
DAV:   7    -0.155866461671E+03    0.49953E-05   -0.57224E-06  4232   0.374E-02    0.108E-02
DAV:   8    -0.155866461124E+03    0.54739E-06   -0.35513E-06  3584   0.168E-02
   1 F= -.15586646E+03 E0= -.15586646E+03  d E =-.682030E-78

Electric field gradients (V/A^2)
---------------------------------------------------------------------
 ion       V_xx      V_yy      V_zz      V_xy      V_xz      V_yz
---------------------------------------------------------------------
   1     -12.157    27.557   -15.400    44.250   -25.437   -37.009
   2     -12.286    27.460   -15.174   -44.153   -25.539    37.219
   3     -12.087   -36.660    48.747    -0.129    51.039    -0.221
   4     -13.123    27.524   -14.401    42.751   -24.562   -36.103
   5     -13.219    27.279   -14.060   -42.551   -24.706    36.346
   6     -13.011   -35.304    48.316    -0.094    49.475    -0.155
   7     -33.009    16.504    16.505    -0.033     0.015    -0.119
   8     -38.587    18.859    19.727     0.109     0.136     0.019
   9      54.865   -27.457   -27.408    -0.247    -0.070     0.159
```

For an error bar it is repeated in LAK, on a 5×4×4 mesh of k-points. Its settings, its last cycles and its gradients are:

```
ENCUT = 600
LASPH = True
EDIFF = 1.8e-06
ISMEAR = 0
SIGMA = 0.03
METAGGA = LAK
LEFG = True

       N       E                     dE             d eps       ncg     rms          rms(c)
DAV:   8     0.912632045489E+02   -0.97546E-05   -0.84295E-06  4696   0.303E-02    0.328E-03
DAV:   9     0.912632071056E+02    0.25567E-05   -0.11114E-06  3040   0.161E-02    0.255E-03
DAV:  10     0.912632058276E+02   -0.12780E-05   -0.60533E-07  3024   0.120E-02
   1 F= 0.91263206E+02 E0= 0.91263206E+02  d E =-.208232E-48

Electric field gradients (V/A^2)
---------------------------------------------------------------------
 ion       V_xx      V_yy      V_zz      V_xy      V_xz      V_yz
---------------------------------------------------------------------
   1     -11.709    25.698   -13.989    39.721   -22.795   -34.206
   2     -11.826    25.628   -13.802   -39.622   -22.900    34.419
   3     -11.644   -33.645    45.290    -0.096    45.805    -0.216
   4     -12.567    25.539   -12.972    38.271   -21.952   -33.206
   5     -12.629    25.318   -12.689   -38.058   -22.079    33.430
   6     -12.434   -32.243    44.678    -0.069    44.298    -0.159
   7     -33.099    16.512    16.587    -0.047    -0.001    -0.226
   8     -39.106    19.019    20.087     0.113     0.116    -0.062
   9      48.966   -24.414   -24.552    -0.167    -0.101     0.293
```

At Cs2, atom 8 of the table, the tensor's principal values are 18.86, 19.73 and -38.59 V/Å². As 1 V/Å² is 10²⁰ V/m², Vzz = -3.859×10²¹ V/m², and η = |1.886 − (1.973)|/3.859 = 0.02. Its coupling is C_Q = eQVzz/h = 0.02418 × (-3.43) × (-3.859) = 0.320 MHz.

| Site | Atoms | Vzz (10²¹ V/m²) | η |
| --- | --- | --- | --- |
| F1 | 3 | +7.782 ± 0.700 | 0.06 ± 0.01 |
| F2 | 3 | +7.573 ± 0.705 | 0.07 ± 0.01 |
| Cs1 | 1 | -3.301 ± 0.009 | 0.01 ± 0.01 |
| Cs2 | 1 | -3.859 ± 0.052 | 0.02 ± <0.01 |
| Po1 | 1 | +5.487 ± 0.590 | 0.01 ± 0.01 |

| Site | Nucleus | C_Q (MHz) | Lines with no applied or hyperfine field (MHz) |
| --- | --- | --- | --- |
| Cs1 | ¹³³Cs | +0.274 ± 0.001 | 0.020, 0.039, 0.059 |
| Cs2 | ¹³³Cs | +0.320 ± 0.004 | 0.023, 0.046, 0.069 |

## Po, a competing phase

Within 0.02 Å its space group is P3221, and its cell of 3 atoms has these vectors in Å, which fix x, y and z: a₁ = (3.9575, -2.2825, 0.0081); a₂ = (3.9575, 2.2825, 0.0081); a₃ = (-0.0054, 0.0000, 6.2515). Each atom's number in VASP's tables for this cell (a supercell has its own), its site and its fractional coordinates are:

```
  1 Po1   0.99999 0.71497 0.66688
  2 Po1   0.28503 0.00001 0.33312
  3 Po1   0.71505 0.28495 0.00000
```

| Site | Atoms in the cell | Neighbours (within 1.2 times either atom's nearest, as they are or scaled by covalent radii, with no atom but hydrogen between; a cation among anions lists only those) |
| --- | --- | --- |
| Po1 | 3 | 2 Po at 3.07 Å; 4 Po at 3.53 Å |

The main run is in r²SCAN, on a 11×11×7 mesh of k-points. Its settings, its last cycles and its gradients are:

```
ENCUT = 600
LASPH = True
EDIFF = 6e-07
ISMEAR = 0
SIGMA = 0.1
METAGGA = R2SCAN
LEFG = True

       N       E                     dE             d eps       ncg     rms          rms(c)
DAV:   6    -0.178122612655E+03   -0.22219E-05   -0.16364E-06 16536   0.210E-02    0.195E-03
DAV:   7    -0.178122613535E+03   -0.87954E-06   -0.44883E-07 11088   0.165E-02    0.392E-04
DAV:   8    -0.178122613554E+03   -0.19700E-07   -0.12807E-07  9720   0.135E-02
   1 F= -.17812261E+03 E0= -.17812261E+03  d E =-.639044E-05

Electric field gradients (V/A^2)
---------------------------------------------------------------------
 ion       V_xx      V_yy      V_zz      V_xy      V_xz      V_yz
---------------------------------------------------------------------
   1     100.181  -426.196   326.015   452.452  -310.047   538.512
   2     100.181  -426.196   326.015  -452.452  -310.047  -538.512
   3    -686.101   359.087   327.014    -0.000   620.957     0.000
```

For an error bar it is repeated in LAK, on a 11×11×7 mesh of k-points. Its settings, its last cycles and its gradients are:

```
ENCUT = 600
LASPH = True
EDIFF = 6e-07
ISMEAR = 0
SIGMA = 0.1
METAGGA = LAK
LEFG = True

       N       E                     dE             d eps       ncg     rms          rms(c)
DAV:   6     0.163332803991E+03   -0.26619E-04   -0.30263E-05 22712   0.596E-02    0.680E-03
DAV:   7     0.163332786058E+03   -0.17933E-04   -0.46681E-05 18992   0.425E-02    0.248E-03
DAV:   8     0.163332785808E+03   -0.25003E-06   -0.21645E-06 18184   0.169E-02
   1 F= 0.16333279E+03 E0= 0.16333280E+03  d E =-.338022E-04

Electric field gradients (V/A^2)
---------------------------------------------------------------------
 ion       V_xx      V_yy      V_zz      V_xy      V_xz      V_yz
---------------------------------------------------------------------
   1      88.224  -363.455   275.231   388.564  -269.807   469.070
   2      88.224  -363.455   275.231  -388.564  -269.807  -469.070
   3    -586.392   310.262   276.131    -0.000   540.367     0.000
```

At Po1, atom 1 of the table, the tensor's principal values are 359.98, 621.46 and -981.44 V/Å². As 1 V/Å² is 10²⁰ V/m², Vzz = -98.144×10²¹ V/m², and η = |35.998 − (62.146)|/98.144 = 0.27.

| Site | Atoms | Vzz (10²¹ V/m²) | η |
| --- | --- | --- | --- |
| Po1 | 3 | -98.144 ± 13.408 | 0.27 ± <0.01 |

## Pictures

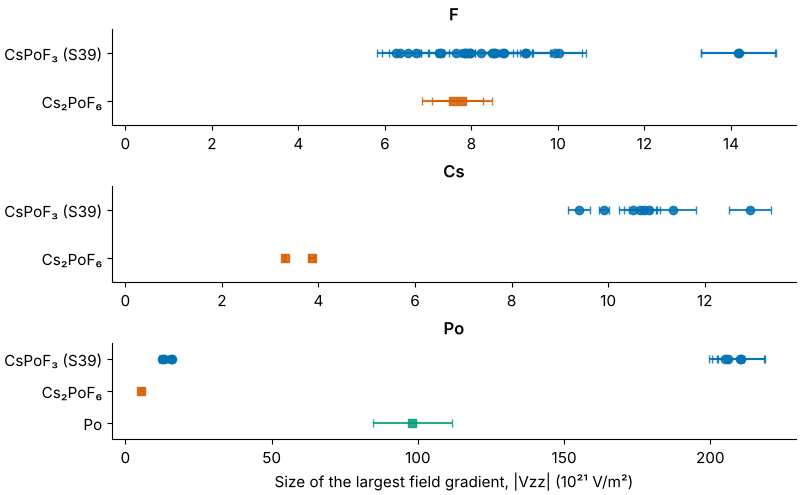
The size of the largest principal field gradient, |Vzz|, at each site of CsPoF3 (S39), as circles, and of its competing phases, as squares, in VASP's r²SCAN. A bar is the change to LAK. Each element has its own scale.

## Wall times

Each is the whole time from the start to the converged result. Like runs can differ several times over from one machine to another.

```
VASP, r²SCAN, field gradients, CsPoF3 (S39), 40 atoms, 600 eV, 3×3×2 k-points: 24.0 min on 16 virtual CPU cores (AMD EPYC)
VASP, LAK, field gradients, CsPoF3 (S39), 40 atoms, 600 eV, 3×3×2 k-points: 16.3 min on 16 virtual CPU cores (AMD EPYC)
VASP, r²SCAN, field gradients, Cs2PoF6, 9 atoms, 600 eV, 5×4×4 k-points: 1.0 min on 16 virtual CPU cores (AMD EPYC)
VASP, LAK, field gradients, Cs2PoF6, 9 atoms, 600 eV, 5×4×4 k-points: 1.2 min on 16 virtual CPU cores (AMD EPYC)
VASP, r²SCAN, field gradients, Po, 3 atoms, 600 eV, 11×11×7 k-points: 2.1 min on 16 virtual CPU cores (AMD EPYC)
VASP, LAK, field gradients, Po, 3 atoms, 600 eV, 11×11×7 k-points: 2.5 min on 16 virtual CPU cores (AMD EPYC)
```

## Warnings and later runs

These are from the report's output for this calculation, and apply here too.

Warning: VASP freezes the atoms' inner shells, so their response is missing from its field gradients, and from their ±. In tests with a second program, our DFT code, freezing them usually left the gradients too small at Po, often by more than such a ±. Any quadrupole coupling, splitting or resonance there would share that error.

Further known sources of error: the PAW files or their frozen cores.
